# The search for the structures of CrGaS3O12 (part 1 of 2)

The nominal charges in CrGaS3O12 are Cr +3, Ga +3, S +6 and O -2. A search relaxed 27785 starts, in cells of up to 51 atoms, and found 2713 distinct states, numbered from the lowest. These energies come from a learned interatomic potential, not from DFT, and are for static structures at zero pressure. They are in meV per atom above the lowest state. A structure is given by its space group, its conventional cell in Å and degrees, and one atom of each site, with its Wyckoff position and fractional coordinates. Wave vectors and meshes refer to the primitive cell that was calculated, which isn't always the one printed. An atom's neighbours are those within 1.2 times the distance of its nearest, with each distance scaled by the two atoms' covalent radii, and any within the sum of those radii.

## The course of the search

Of the states, 4 lie within 5 meV/atom of the lowest, 4 within 10, 6 within 25, 80 within 50 and 406 within 100. After the first search, 3 more lineages each began from starts of their own, and then all were merged. Before the merger the first search ended at 0.0 meV/atom, and the others at 0.0, 0.0 and 0.0. No start reached the lowest state directly: it came from changing or reordering another. Within 50 meV/atom of it, starts reached 80 states, 14 of them only once and 1 twice. By the Chao1 estimate about 46 more in that range were missed.

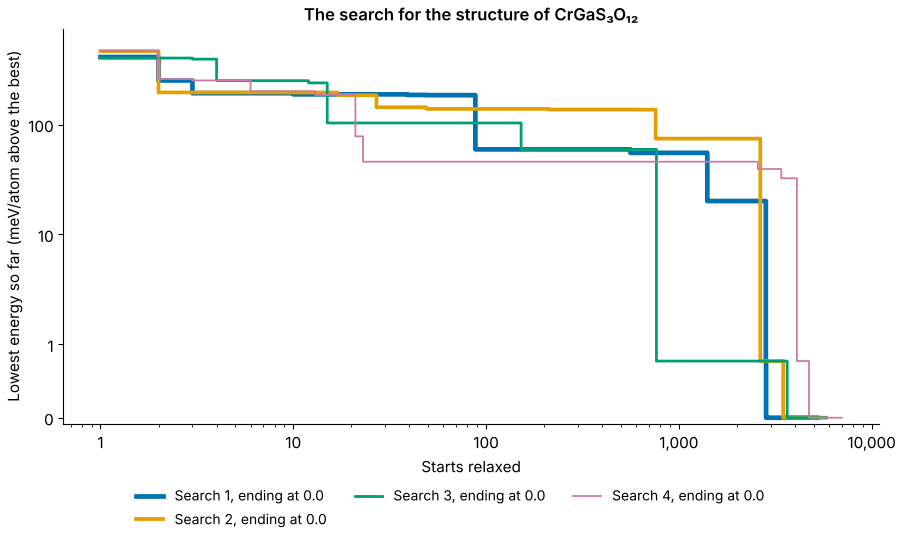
The lowest energy against the number of starts in 4 independent searches, which ended at 0.0, 0.0, 0.0 and 0.0 meV/atom above the lowest state. They were then merged, and 3,960 more starts, not shown, found nothing lower. The energy axis is linear up to 1 meV/atom and logarithmic above.

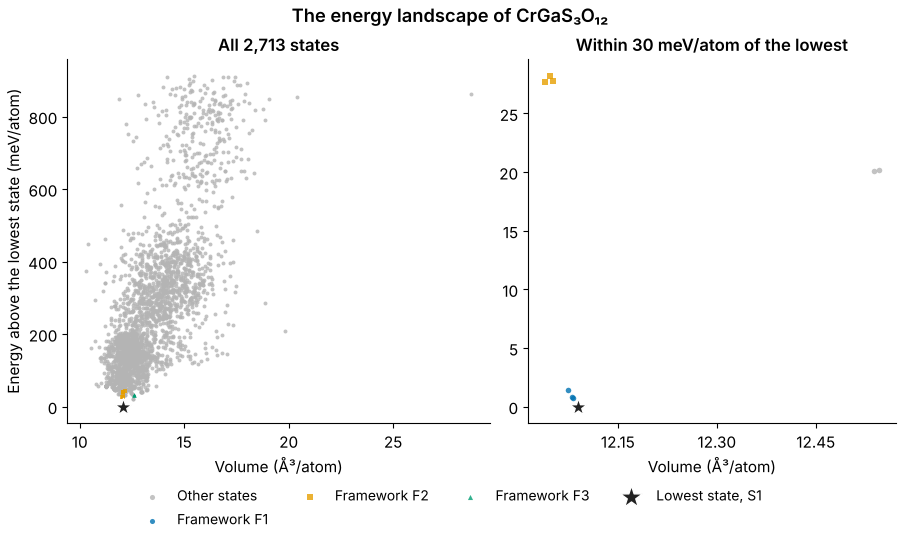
The energy and volume of the 2,713 states that the search relaxed fully, of which 9 lie within 30 meV/atom of the lowest. The lowest, S1, has space group R-3 and 12.09 Å³/atom. Only the lower starts were followed to the end, so high states are under-counted. A framework's colour marks any state that loosely matches its geometry, in a cell of any size.

## The low-lying structures

S1, with 34 atoms in the cell that was calculated:
R-3; a 8.064, b 8.064, c 21.895, α 90.0, β 90.0, γ 120.0
Cr 6c 0.333 0.667 0.015
Ga 6c 0.667 0.333 0.190
S 18f 0.376 0.331 0.083
O 18f 0.197 0.992 0.192
O 18f 0.246 0.808 0.266
O 18f 0.793 0.962 0.090
O 18f 0.754 0.193 0.035
Cr has 6 O at 1.95–1.97 Å; Ga has 6 O at 1.94 Å; S has 4 O at 1.46–1.47 Å.
Volume 12.09 Å³/atom. Energy 0.0 meV/atom.
By those neighbours, no two Cr share an anion; no two Ga share an anion; no two S share an anion. All the bonds between cations and anions together form a three-dimensional network.

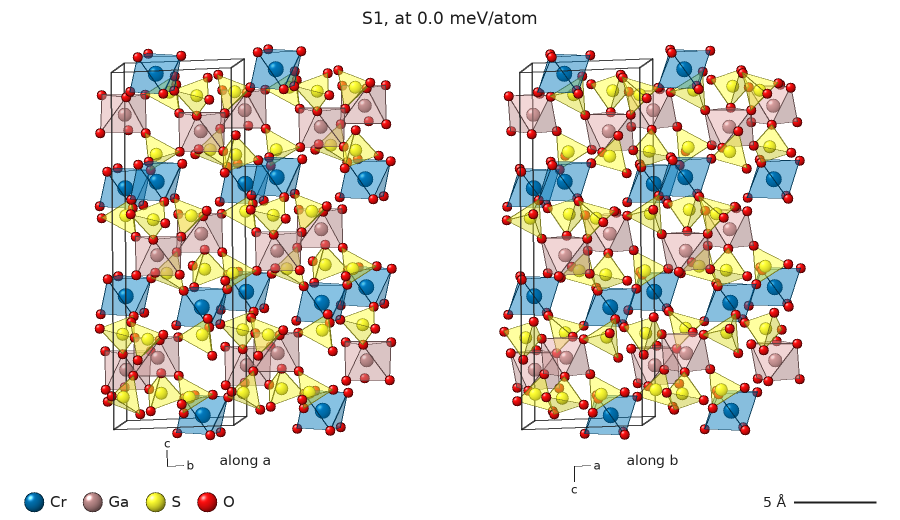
S1, at 0.0 meV/atom, seen along a (left) and along b (right), with its conventional cell outlined. Polyhedra are drawn round Cr, Ga and S.

S2, with 34 atoms in the cell that was calculated:
R3; a 8.061, b 8.061, c 21.898, α 90.0, β 90.0, γ 120.0
Cr 3a 0.333 0.667 0.598
Cr 3a 0.000 0.000 0.438
Ga 3a 0.667 0.333 0.469
Ga 3a 0.000 0.000 0.644
S 9b 0.999 0.290 0.537
S 9b 0.379 0.338 0.371
O 9b 0.857 0.087 0.387
O 9b 0.373 0.877 0.544
O 9b 0.208 0.015 0.595
O 9b 0.579 0.106 0.419
O 9b 0.805 0.245 0.520
O 9b 0.294 0.461 0.365
O 9b 0.773 0.858 0.489
O 9b 0.535 0.871 0.646
Cr has 6 O at 1.95–1.97 Å; Ga has 6 O at 1.94–1.95 Å; S has 4 O at 1.46–1.47 Å.
Volume 12.08 Å³/atom. Energy +0.8 meV/atom.
By those neighbours, no two Cr share an anion; no two Ga share an anion; no two S share an anion. All the bonds between cations and anions together form a three-dimensional network.

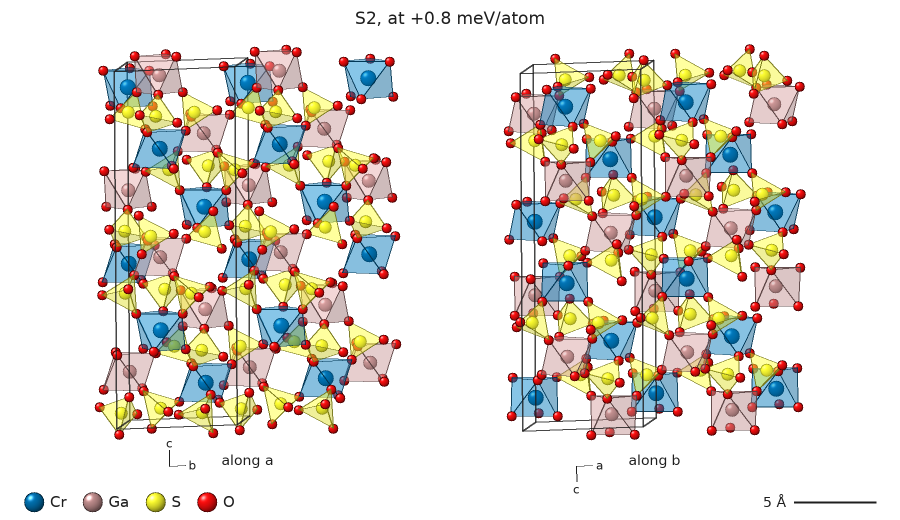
S2, at +0.8 meV/atom, seen along a (left) and along b (right), with its conventional cell outlined. Polyhedra are drawn round Cr, Ga and S.

S3, with 34 atoms in the cell that was calculated:
R3; a 8.060, b 8.060, c 21.901, α 90.0, β 90.0, γ 120.0
Cr 3a 0.333 0.667 0.260
Cr 3a 0.667 0.333 0.132
Ga 3a 0.000 0.000 0.101
Ga 3a 0.000 0.000 0.306
S 9b 0.002 0.712 0.199
S 9b 0.665 0.624 0.034
O 9b 0.226 0.085 0.050
O 9b 0.503 0.875 0.206
O 9b 0.756 0.193 0.183
O 9b 0.292 0.833 0.027
O 9b 0.524 0.105 0.082
O 9b 0.803 0.008 0.258
O 9b 0.140 0.226 0.152
O 9b 0.532 0.658 0.309
Cr has 6 O at 1.95–1.97 Å; Ga has 6 O at 1.94 Å; S has 4 O at 1.46–1.47 Å.
Volume 12.08 Å³/atom. Energy +0.8 meV/atom.
By those neighbours, no two Cr share an anion; no two Ga share an anion; no two S share an anion. All the bonds between cations and anions together form a three-dimensional network.

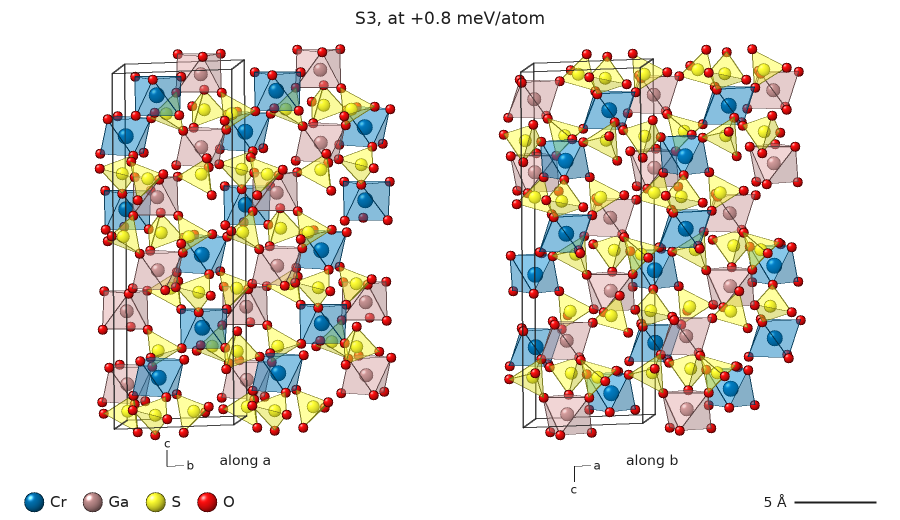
S3, at +0.8 meV/atom, seen along a (left) and along b (right), with its conventional cell outlined. Polyhedra are drawn round Cr, Ga and S.

S4, with 34 atoms in the cell that was calculated:
R-3; a 8.054, b 8.054, c 21.924, α 90.0, β 90.0, γ 120.0
Cr 6c 0.667 0.333 0.189
Ga 6c 0.333 0.667 0.016
S 18f 0.710 0.709 0.251
O 18f 0.106 0.579 0.066
O 18f 0.626 0.501 0.245
O 18f 0.873 0.531 0.140
O 18f 0.858 0.773 0.299
Cr has 6 O at 1.95–1.96 Å; Ga has 6 O at 1.94–1.95 Å; S has 4 O at 1.46–1.47 Å.
Volume 12.07 Å³/atom. Energy +1.4 meV/atom.
By those neighbours, no two Cr share an anion; no two Ga share an anion; no two S share an anion. All the bonds between cations and anions together form a three-dimensional network.

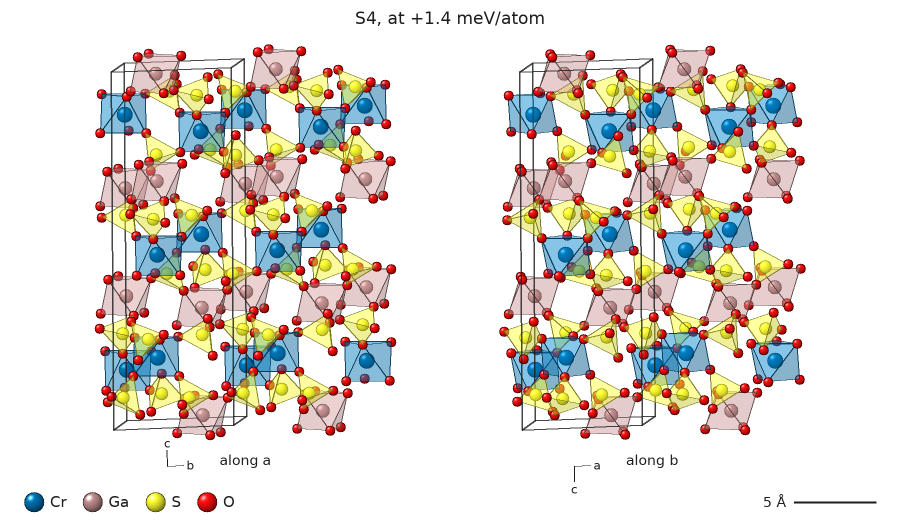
S4, at +1.4 meV/atom, seen along a (left) and along b (right), with its conventional cell outlined. Polyhedra are drawn round Cr, Ga and S.

S5, with 34 atoms in the cell that was calculated:
R32; a 8.391, b 8.391, c 20.974, α 90.0, β 90.0, γ 120.0
Cr 6c 0.333 0.667 0.059
Ga 6c 0.667 0.333 0.226
S 9e 0.333 0.373 0.167
S 9d 0.000 0.291 0.000
O 18f 0.527 0.692 0.002
O 18f 0.858 0.502 0.169
O 18f 0.814 0.799 0.058
O 18f 0.147 0.684 0.224
Cr has 6 O at 1.95 Å; Ga has 6 O at 1.93 Å; S has 4 O at 1.46 Å.
Volume 12.54 Å³/atom. Energy +20.1 meV/atom.
By those neighbours, no two Cr share an anion; no two Ga share an anion; no two S share an anion. All the bonds between cations and anions together form a three-dimensional network.

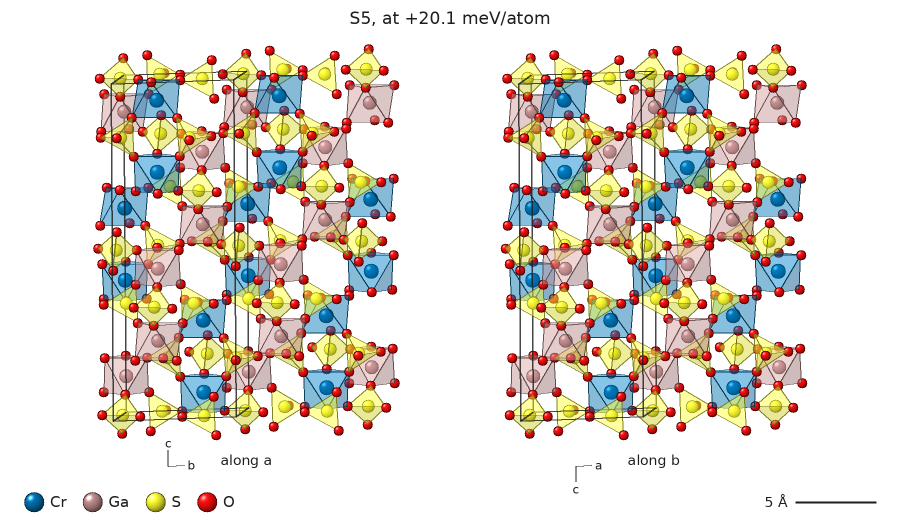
S5, at +20.1 meV/atom, seen along a (left) and along b (right), with its conventional cell outlined. Polyhedra are drawn round Cr, Ga and S.

S6, with 34 atoms in the cell that was calculated:
R3c; a 8.391, b 8.391, c 20.988, α 90.0, β 90.0, γ 120.0
Cr 6a 0.000 0.000 0.308
Ga 6a 0.000 0.000 0.093
S 18b 0.003 0.709 0.200
O 18b 0.193 0.029 0.036
O 18b 0.686 0.160 0.198
O 18b 0.479 0.130 0.091
O 18b 0.185 0.202 0.143
Cr has 6 O at 1.94–1.95 Å; Ga has 6 O at 1.93–1.94 Å; S has 4 O at 1.46 Å.
Volume 12.55 Å³/atom. Energy +20.2 meV/atom.
By those neighbours, no two Cr share an anion; no two Ga share an anion; no two S share an anion. All the bonds between cations and anions together form a three-dimensional network.

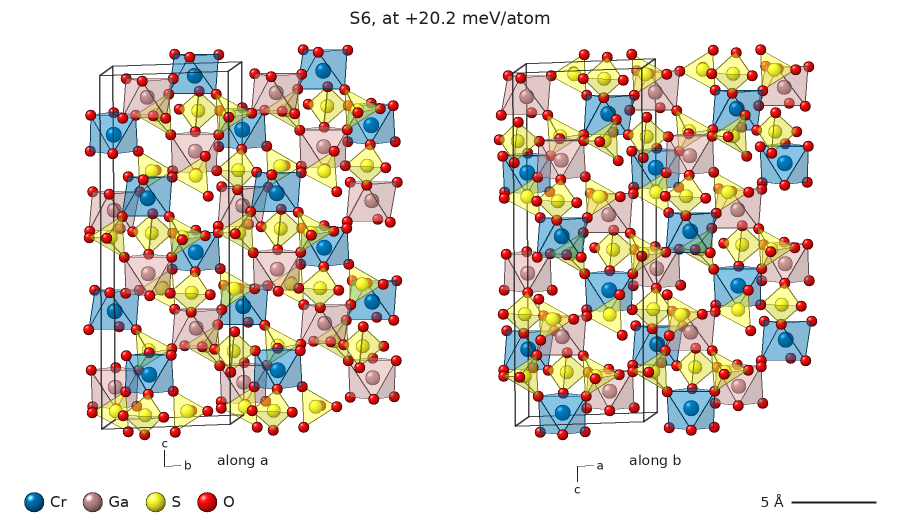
S6, at +20.2 meV/atom, seen along a (left) and along b (right), with its conventional cell outlined. Polyhedra are drawn round Cr, Ga and S.

S7, with 34 atoms in the cell that was calculated:
P1; a 7.929, b 8.079, c 8.610, α 117.3, β 90.5, γ 119.0
Cr 0.533 0.054 0.569
Cr 0.334 0.641 0.954
Ga 0.045 0.075 0.064
Ga 0.829 0.628 0.438
S 0.533 0.473 0.661
S 0.714 0.125 0.243
S 0.438 0.560 0.262
S 0.219 0.838 0.746
S 0.122 0.816 0.233
S 0.934 0.132 0.753
O 0.847 0.042 0.190
O 0.544 0.326 0.714
O 0.224 0.382 0.210
O 0.427 0.972 0.747
O 0.693 0.145 0.418
O 0.541 0.652 0.831
O 0.483 0.752 0.437
O 0.171 0.992 0.878
O 0.891 0.078 0.897
O 0.285 0.950 0.402
O 0.134 0.956 0.164
O 0.802 0.203 0.731
O 0.731 0.586 0.627
O 0.516 0.969 0.103
O 0.895 0.939 0.581
O 0.139 0.637 0.093
O 0.146 0.312 0.808
O 0.926 0.714 0.263
O 0.194 0.676 0.793
O 0.564 0.481 0.280
O 0.804 0.343 0.265
O 0.363 0.363 0.512
O 0.086 0.714 0.561
O 0.476 0.615 0.121
Cr has 6 O at 1.92–1.98 Å; Ga has 5 or 6 O at 1.86–2.00 Å; S has 4 O at 1.42–1.50 Å.
Volume 12.04 Å³/atom. Energy +27.7 meV/atom.
By those neighbours, no two Cr share an anion; no two Ga share an anion; no two S share an anion. All the bonds between cations and anions together form a three-dimensional network.

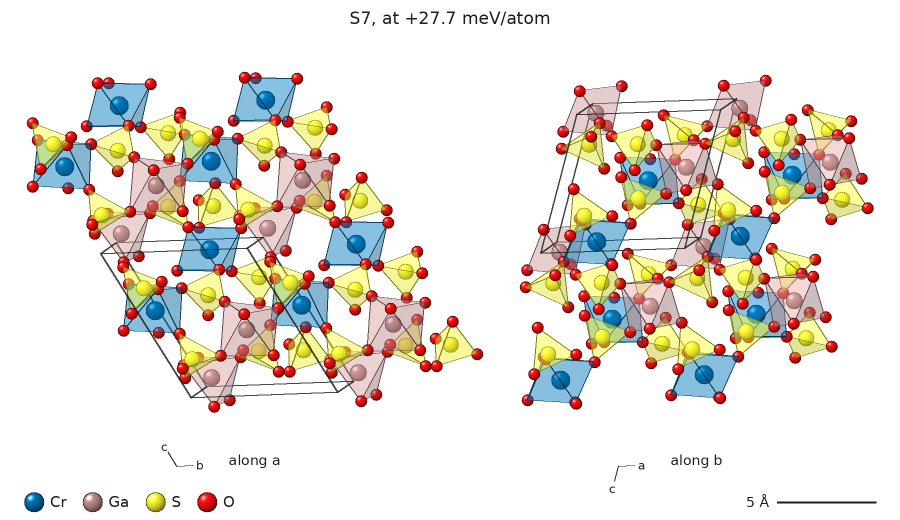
S7, at +27.7 meV/atom, seen along a (left) and along b (right), with its conventional cell outlined. Polyhedra are drawn round Cr, Ga and S.

S8, with 34 atoms in the cell that was calculated:
P1; a 7.933, b 8.060, c 8.638, α 117.5, β 90.5, γ 118.9
Cr 0.000 0.974 0.959
Cr 0.495 0.963 0.445
Ga 0.712 0.410 0.070
Ga 0.200 0.389 0.577
S 0.379 0.455 0.251
S 0.599 0.465 0.759
S 0.789 0.149 0.236
S 0.891 0.177 0.755
S 0.198 0.804 0.667
S 0.101 0.896 0.270
O 0.953 0.281 0.402
O 0.863 0.013 0.799
O 0.181 0.302 0.111
O 0.555 0.269 0.586
O 0.757 0.057 0.571
O 0.802 0.967 0.093
O 0.208 0.983 0.838
O 0.226 0.817 0.289
O 0.811 0.643 0.811
O 0.360 0.469 0.423
O 0.029 0.697 0.519
O 0.139 0.950 0.129
O 0.470 0.675 0.276
O 0.144 0.088 0.445
O 0.467 0.537 0.738
O 0.202 0.651 0.717
O 0.396 0.913 0.633
O 0.887 0.718 0.218
O 0.557 0.411 0.902
O 0.098 0.307 0.755
O 0.846 0.335 0.888
O 0.594 0.048 0.267
O 0.801 0.291 0.169
O 0.512 0.373 0.193
Cr has 6 O at 1.94–1.99 Å; Ga has 5 or 6 O at 1.86–2.00 Å; S has 4 O at 1.42–1.50 Å.
Volume 12.05 Å³/atom. Energy +27.7 meV/atom.
By those neighbours, no two Cr share an anion; no two Ga share an anion; no two S share an anion. All the bonds between cations and anions together form a three-dimensional network.

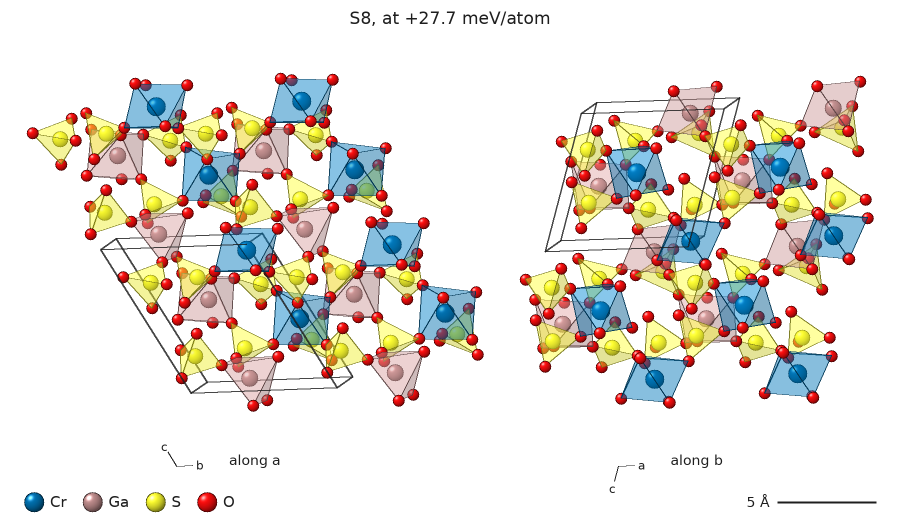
S8, at +27.7 meV/atom, seen along a (left) and along b (right), with its conventional cell outlined. Polyhedra are drawn round Cr, Ga and S.

S9, with 34 atoms in the cell that was calculated:
P1; a 7.928, b 8.074, c 8.623, α 117.5, β 90.3, γ 118.9
Cr 0.507 0.026 0.534
Cr 0.803 0.602 0.402
Ga 0.002 0.015 0.021
Ga 0.290 0.578 0.906
S 0.623 0.532 0.727
S 0.899 0.095 0.710
S 0.212 0.839 0.741
S 0.402 0.522 0.218
S 0.114 0.814 0.222
S 0.806 0.184 0.310
O 0.797 0.331 0.257
O 0.535 0.452 0.239
O 0.907 0.683 0.222
O 0.199 0.696 0.807
O 0.114 0.270 0.760
O 0.161 0.657 0.090
O 0.821 0.686 0.866
O 0.862 0.040 0.851
O 0.194 0.018 0.883
O 0.191 0.342 0.164
O 0.141 0.976 0.175
O 0.800 0.005 0.140
O 0.442 0.717 0.390
O 0.247 0.936 0.406
O 0.976 0.293 0.459
O 0.643 0.512 0.553
O 0.853 0.902 0.534
O 0.051 0.707 0.572
O 0.490 0.615 0.783
O 0.444 0.576 0.074
O 0.609 0.070 0.343
O 0.408 0.943 0.712
O 0.532 0.312 0.705
O 0.776 0.176 0.693
Cr has 6 O at 1.92–1.99 Å; Ga has 5 or 6 O at 1.85–1.98 Å; S has 4 O at 1.42–1.49 Å.
Volume 12.05 Å³/atom. Energy +28.2 meV/atom.
By those neighbours, no two Cr share an anion; no two Ga share an anion; no two S share an anion. All the bonds between cations and anions together form a three-dimensional network.

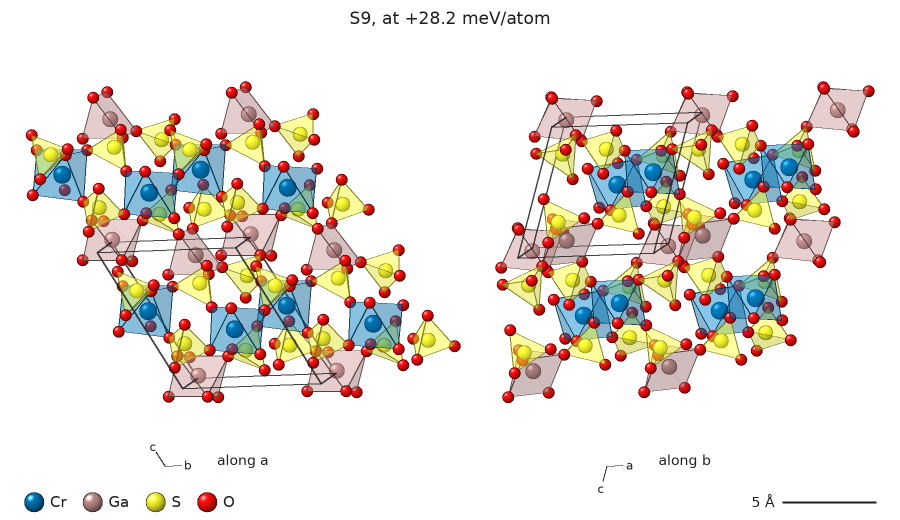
S9, at +28.2 meV/atom, seen along a (left) and along b (right), with its conventional cell outlined. Polyhedra are drawn round Cr, Ga and S.

S10, with 34 atoms in the cell that was calculated:
R-3; a 8.183, b 8.183, c 22.181, α 90.0, β 90.0, γ 120.0
Cr 3b 0.333 0.667 0.167
Cr 3a 0.000 0.000 0.000
Ga 6c 0.000 0.000 0.296
S 18f 0.618 0.652 0.264
O 18f 0.162 0.941 0.248
O 18f 0.136 0.476 0.319
O 18f 0.183 0.750 0.119
O 18f 0.975 0.809 0.059
Cr has 6 O at 1.96–1.98 Å; Ga has 6 O at 1.94–1.95 Å; S has 4 O at 1.46–1.48 Å.
Volume 12.61 Å³/atom. Energy +31.4 meV/atom.
By those neighbours, no two Cr share an anion; no two Ga share an anion; no two S share an anion. All the bonds between cations and anions together form a three-dimensional network.

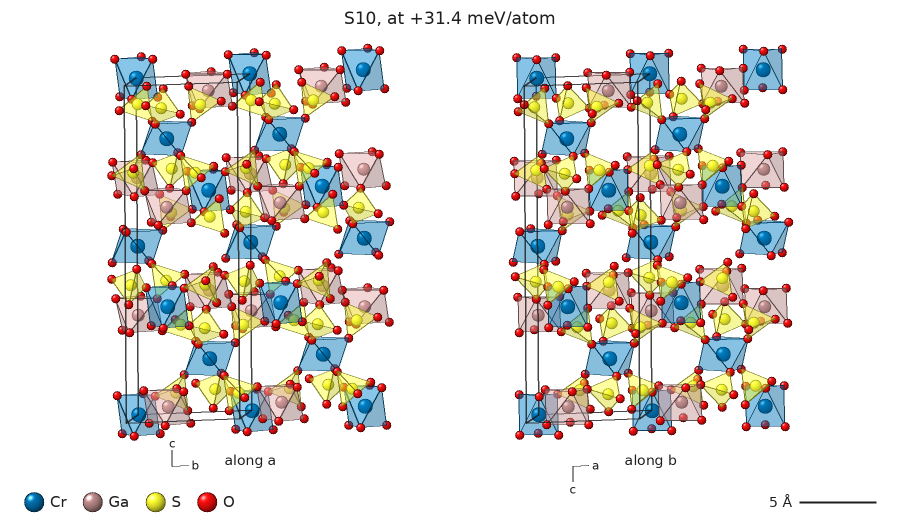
S10, at +31.4 meV/atom, seen along a (left) and along b (right), with its conventional cell outlined. Polyhedra are drawn round Cr, Ga and S.

S11, with 34 atoms in the cell that was calculated:
R3; a 8.207, b 8.207, c 22.052, α 90.0, β 90.0, γ 120.0
Cr 3a 0.667 0.333 0.633
Cr 3a 0.000 0.000 0.502
Ga 3a 0.333 0.667 0.372
Ga 3a 0.667 0.333 0.335
S 9b 0.301 0.285 0.404
S 9b 0.700 0.717 0.600
O 9b 0.851 0.084 0.454
O 9b 0.147 0.499 0.611
O 9b 0.501 0.357 0.394
O 9b 0.767 0.853 0.549
O 9b 0.201 0.193 0.349
O 9b 0.169 0.723 0.421
O 9b 0.721 0.555 0.582
O 9b 0.191 0.995 0.655
Cr has 6 O at 1.95–1.98 Å; Ga has 6 O at 1.94–1.95 Å; S has 4 O at 1.46–1.48 Å.
Volume 12.61 Å³/atom. Energy +31.9 meV/atom.
By those neighbours, no two Cr share an anion; no two Ga share an anion; no two S share an anion. All the bonds between cations and anions together form a three-dimensional network.

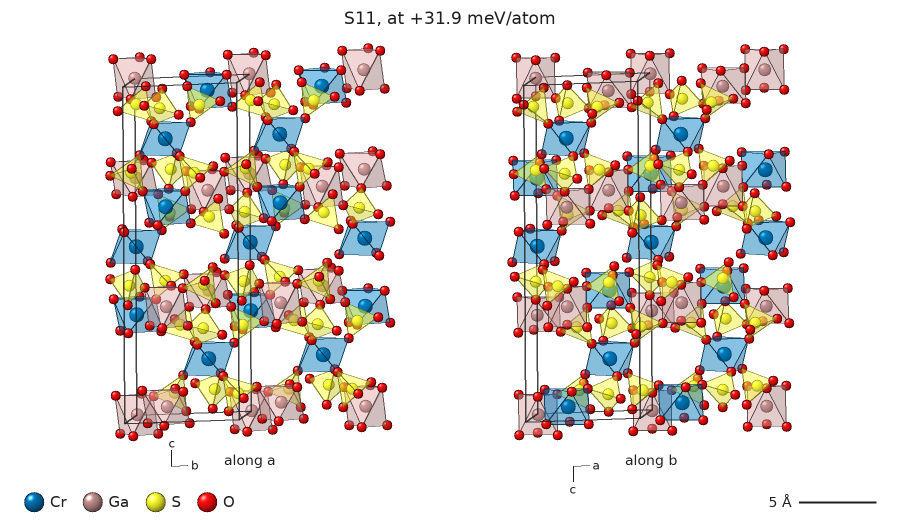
S11, at +31.9 meV/atom, seen along a (left) and along b (right), with its conventional cell outlined. Polyhedra are drawn round Cr, Ga and S.

S12, with 34 atoms in the cell that was calculated:
P1; a 7.884, b 8.036, c 8.635, α 63.9, β 89.4, γ 60.6
Cr 0.318 0.383 0.937
Cr 0.010 0.998 0.016
Ga 0.805 0.445 0.384
Ga 0.524 0.992 0.536
S 0.204 0.190 0.722
S 0.635 0.477 0.725
S 0.890 0.808 0.815
S 0.702 0.913 0.210
S 0.412 0.491 0.217
S 0.139 0.165 0.252
O 0.280 0.033 0.428
O 0.645 0.892 0.375
O 0.440 0.305 0.381
O 0.158 0.022 0.183
O 0.202 0.674 0.161
O 0.842 0.986 0.186
O 0.776 0.939 0.622
O 0.408 0.086 0.700
O 0.574 0.694 0.691
O 0.824 0.670 0.922
O 0.818 0.317 0.875
O 0.183 0.012 0.854
O 0.546 0.559 0.244
O 0.932 0.273 0.275
O 0.808 0.692 0.230
O 0.525 0.061 0.057
O 0.180 0.328 0.130
O 0.464 0.430 0.077
O 0.675 0.456 0.565
O 0.855 0.975 0.865
O 0.056 0.315 0.550
O 0.173 0.343 0.783
O 0.106 0.692 0.816
O 0.473 0.437 0.762
Cr has 6 O at 1.92–2.00 Å; Ga has 5 or 6 O at 1.85–1.99 Å; S has 4 O at 1.41–1.50 Å.
Volume 12.16 Å³/atom. Energy +32.2 meV/atom.
By those neighbours, no two Cr share an anion; no two Ga share an anion; no two S share an anion. All the bonds between cations and anions together form a three-dimensional network.

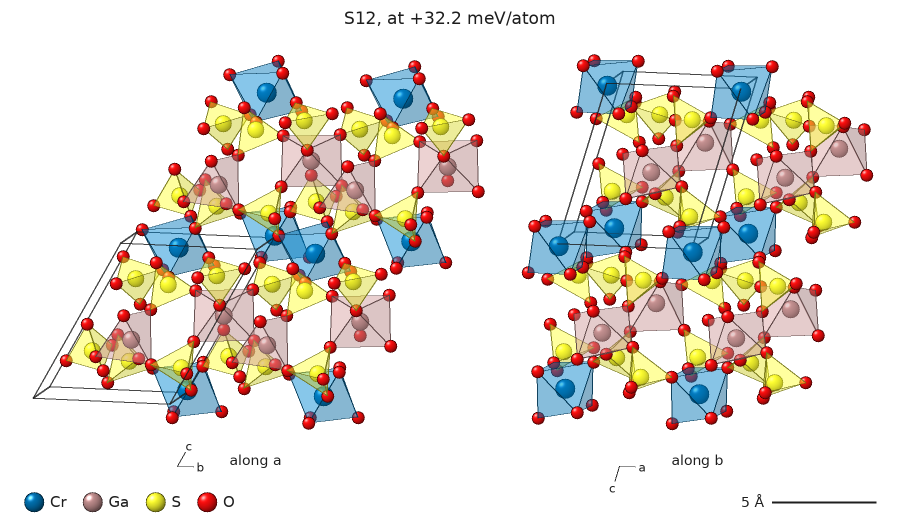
S12, at +32.2 meV/atom, seen along a (left) and along b (right), with its conventional cell outlined. Polyhedra are drawn round Cr, Ga and S.

S13, with 34 atoms in the cell that was calculated:
P1; a 7.979, b 8.026, c 8.865, α 115.5, β 90.7, γ 119.7
Cr 0.811 0.644 0.462
Cr 0.304 0.640 0.968
Ga 0.004 0.017 0.060
Ga 0.605 0.223 0.875
S 0.427 0.471 0.179
S 0.118 0.825 0.257
S 0.696 0.158 0.173
S 0.629 0.558 0.786
S 0.928 0.124 0.765
S 0.187 0.799 0.749
O 0.152 0.949 0.888
O 0.800 0.700 0.946
O 0.871 0.021 0.874
O 0.401 0.925 0.750
O 0.795 0.198 0.750
O 0.541 0.327 0.746
O 0.830 0.089 0.194
O 0.214 0.329 0.166
O 0.126 0.001 0.231
O 0.485 0.969 0.093
O 0.106 0.655 0.087
O 0.548 0.570 0.355
O 0.454 0.650 0.152
O 0.916 0.702 0.283
O 0.758 0.259 0.062
O 0.284 0.921 0.396
O 0.488 0.342 0.049
O 0.715 0.324 0.343
O 0.481 0.615 0.816
O 0.138 0.313 0.840
O 0.153 0.618 0.774
O 0.904 0.961 0.591
O 0.692 0.577 0.640
O 0.063 0.706 0.577
Cr has 6 O at 1.93–2.00 Å; Ga has 5 or 6 O at 1.85–2.00 Å; S has 4 O at 1.41–1.50 Å.
Volume 12.54 Å³/atom. Energy +32.5 meV/atom.
By those neighbours, no two Cr share an anion; no two Ga share an anion; no two S share an anion. All the bonds between cations and anions together form a three-dimensional network.

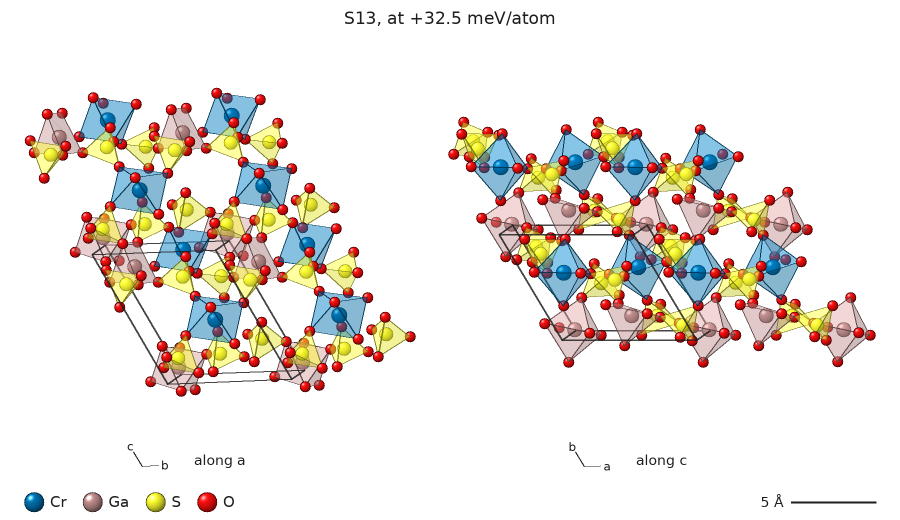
S13, at +32.5 meV/atom, seen along a (left) and along c (right), with its conventional cell outlined. Polyhedra are drawn round Cr, Ga and S.

S14, with 34 atoms in the cell that was calculated:
R3; a 8.201, b 8.201, c 22.019, α 90.0, β 90.0, γ 120.0
Cr 3a 0.667 0.333 0.038
Cr 3a 0.000 0.000 0.001
Ga 3a 0.000 0.000 0.298
Ga 3a 0.333 0.667 0.168
S 9b 0.618 0.966 0.266
S 9b 0.051 0.368 0.071
O 9b 0.416 0.519 0.216
O 9b 0.832 0.812 0.061
O 9b 0.690 0.167 0.275
O 9b 0.187 0.435 0.121
O 9b 0.058 0.837 0.249
O 9b 0.889 0.390 0.088
O 9b 0.132 0.658 0.322
O 9b 0.327 0.857 0.016
Cr has 6 O at 1.95–1.99 Å; Ga has 6 O at 1.95–1.96 Å; S has 4 O at 1.46–1.48 Å.
Volume 12.57 Å³/atom. Energy +32.8 meV/atom.
By those neighbours, no two Cr share an anion; no two Ga share an anion; no two S share an anion. All the bonds between cations and anions together form a three-dimensional network.

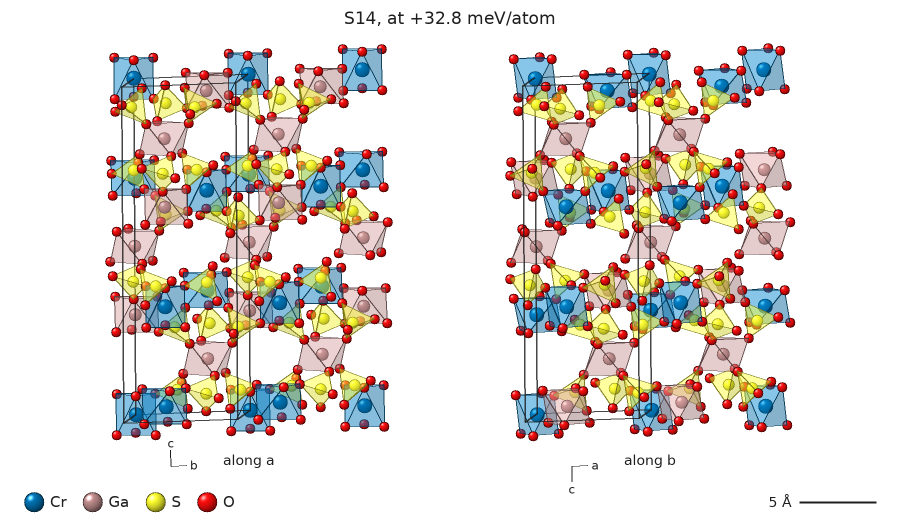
S14, at +32.8 meV/atom, seen along a (left) and along b (right), with its conventional cell outlined. Polyhedra are drawn round Cr, Ga and S.

S15, with 34 atoms in the cell that was calculated:
P1; a 7.891, b 8.022, c 8.637, α 63.8, β 89.4, γ 60.7
Cr 0.006 0.997 0.016
Cr 0.518 0.994 0.533
Ga 0.313 0.387 0.935
Ga 0.801 0.446 0.384
S 0.200 0.193 0.724
S 0.631 0.477 0.725
S 0.888 0.806 0.814
S 0.695 0.916 0.206
S 0.408 0.491 0.216
S 0.133 0.165 0.252
O 0.270 0.033 0.430
O 0.639 0.891 0.372
O 0.437 0.305 0.383
O 0.151 0.022 0.184
O 0.199 0.673 0.161
O 0.835 0.989 0.183
O 0.775 0.940 0.621
O 0.403 0.091 0.701
O 0.570 0.695 0.691
O 0.823 0.667 0.920
O 0.815 0.317 0.874
O 0.179 0.015 0.855
O 0.541 0.561 0.243
O 0.925 0.275 0.274
O 0.800 0.695 0.225
O 0.516 0.065 0.054
O 0.178 0.326 0.132
O 0.460 0.428 0.078
O 0.669 0.456 0.564
O 0.853 0.973 0.865
O 0.051 0.322 0.551
O 0.170 0.345 0.787
O 0.105 0.690 0.816
O 0.470 0.436 0.763
Cr has 6 O at 1.92–1.99 Å; Ga has 5 or 6 O at 1.85–2.01 Å; S has 4 O at 1.41–1.49 Å.
Volume 12.14 Å³/atom. Energy +32.9 meV/atom.
By those neighbours, no two Cr share an anion; no two Ga share an anion; no two S share an anion. All the bonds between cations and anions together form a three-dimensional network.

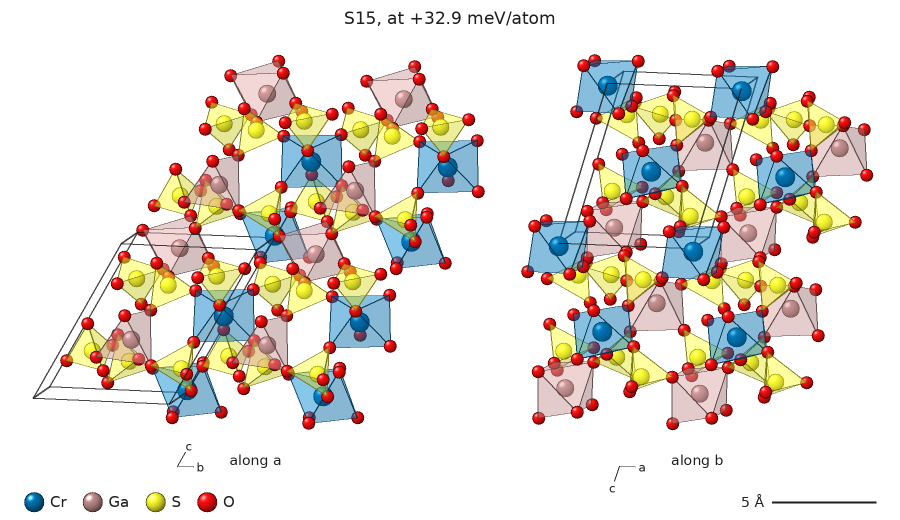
S15, at +32.9 meV/atom, seen along a (left) and along b (right), with its conventional cell outlined. Polyhedra are drawn round Cr, Ga and S.

S16, with 34 atoms in the cell that was calculated:
P1; a 7.973, b 8.025, c 8.854, α 115.6, β 90.6, γ 119.5
Cr 0.674 0.361 0.071
Cr 0.482 0.989 0.478
Ga 0.277 0.569 0.889
Ga 0.974 0.985 0.986
S 0.789 0.168 0.273
S 0.298 0.903 0.802
S 0.099 0.819 0.194
S 0.600 0.470 0.779
S 0.861 0.144 0.766
S 0.367 0.503 0.189
O 0.222 0.921 0.371
O 0.810 0.658 0.854
O 0.955 0.260 0.411
O 0.358 0.922 0.654
O 0.577 0.308 0.604
O 0.127 0.997 0.165
O 0.830 0.964 0.792
O 0.384 0.669 0.358
O 0.151 0.962 0.835
O 0.588 0.043 0.298
O 0.732 0.051 0.597
O 0.156 0.314 0.109
O 0.777 0.999 0.101
O 0.501 0.435 0.211
O 0.210 0.672 0.761
O 0.072 0.271 0.764
O 0.828 0.295 0.909
O 0.428 0.602 0.076
O 0.470 0.043 0.960
O 0.467 0.545 0.765
O 0.543 0.365 0.886
O 0.160 0.689 0.065
O 0.887 0.680 0.183
O 0.796 0.344 0.249
Cr has 6 O at 1.93–2.00 Å; Ga has 5 or 6 O at 1.85–1.99 Å; S has 4 O at 1.42–1.50 Å.
Volume 12.53 Å³/atom. Energy +33.0 meV/atom.
By those neighbours, no two Cr share an anion; no two Ga share an anion; no two S share an anion. All the bonds between cations and anions together form a three-dimensional network.

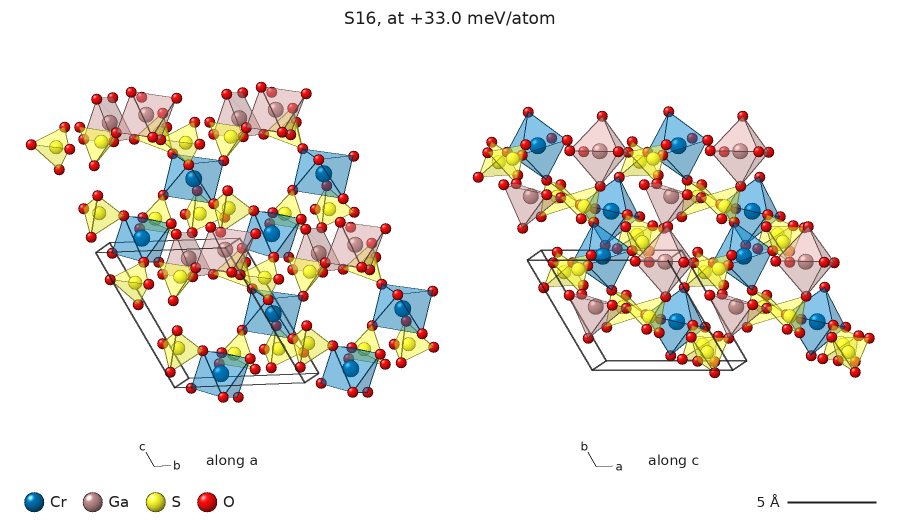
S16, at +33.0 meV/atom, seen along a (left) and along c (right), with its conventional cell outlined. Polyhedra are drawn round Cr, Ga and S.

S17, with 34 atoms in the cell that was calculated:
R-3; a 8.230, b 8.230, c 21.888, α 90.0, β 90.0, γ 120.0
Cr 6c 0.000 0.000 0.797
Ga 3b 0.667 0.333 0.833
Ga 3a 0.333 0.667 0.667
S 18f 0.615 0.967 0.764
O 18f 0.420 0.522 0.714
O 18f 0.499 0.148 0.892
O 18f 0.526 0.867 0.820
O 18f 0.054 0.831 0.747
Cr has 6 O at 1.94–1.99 Å; Ga has 6 O at 1.95–1.96 Å; S has 4 O at 1.46–1.47 Å.
Volume 12.59 Å³/atom. Energy +33.1 meV/atom.
By those neighbours, no two Cr share an anion; no two Ga share an anion; no two S share an anion. All the bonds between cations and anions together form a three-dimensional network.

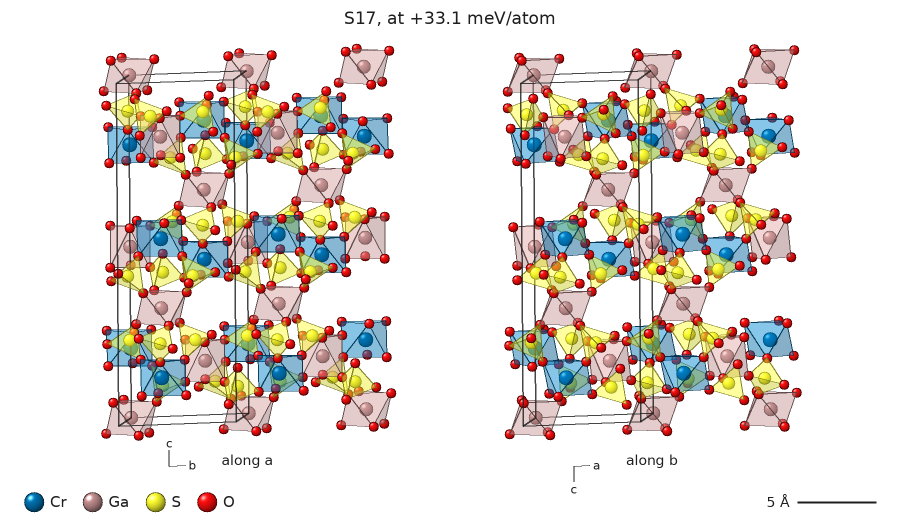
S17, at +33.1 meV/atom, seen along a (left) and along b (right), with its conventional cell outlined. Polyhedra are drawn round Cr, Ga and S.

S18, with 34 atoms in the cell that was calculated:
P1; a 7.880, b 8.030, c 8.649, α 63.7, β 89.3, γ 60.8
Cr 0.317 0.384 0.938
Cr 0.522 0.994 0.533
Ga 0.805 0.444 0.386
Ga 0.010 0.998 0.016
S 0.204 0.189 0.726
S 0.635 0.479 0.726
S 0.890 0.810 0.815
S 0.704 0.913 0.210
S 0.411 0.493 0.218
S 0.135 0.165 0.251
O 0.277 0.030 0.427
O 0.651 0.889 0.376
O 0.437 0.306 0.383
O 0.152 0.025 0.180
O 0.201 0.676 0.162
O 0.843 0.987 0.183
O 0.776 0.945 0.622
O 0.407 0.087 0.703
O 0.574 0.696 0.693
O 0.824 0.670 0.921
O 0.819 0.319 0.873
O 0.187 0.011 0.863
O 0.545 0.560 0.245
O 0.929 0.274 0.275
O 0.810 0.691 0.230
O 0.525 0.061 0.059
O 0.178 0.329 0.129
O 0.463 0.431 0.079
O 0.671 0.462 0.564
O 0.856 0.975 0.867
O 0.056 0.309 0.555
O 0.171 0.348 0.782
O 0.107 0.694 0.817
O 0.474 0.438 0.764
Cr has 6 O at 1.93–2.00 Å; Ga has 5 or 6 O at 1.86–1.97 Å; S has 4 O at 1.41–1.50 Å.
Volume 12.15 Å³/atom. Energy +33.4 meV/atom.
By those neighbours, no two Cr share an anion; no two Ga share an anion; no two S share an anion. All the bonds between cations and anions together form a three-dimensional network.

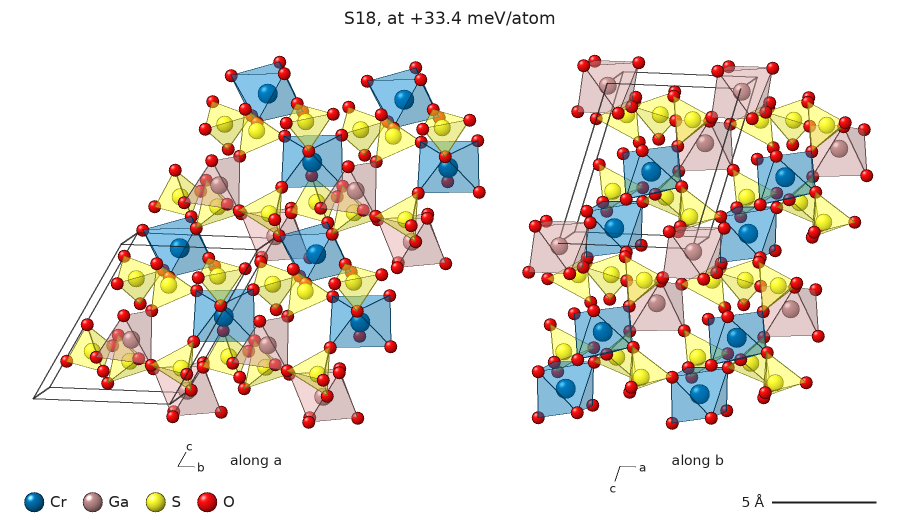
S18, at +33.4 meV/atom, seen along a (left) and along b (right), with its conventional cell outlined. Polyhedra are drawn round Cr, Ga and S.

S19, with 34 atoms in the cell that was calculated:
P1; a 7.986, b 8.037, c 8.825, α 115.6, β 90.7, γ 119.7
Cr 0.323 0.636 0.924
Cr 0.022 0.012 0.013
Ga 0.722 0.429 0.108
Ga 0.516 0.008 0.522
S 0.400 0.529 0.218
S 0.631 0.494 0.806
S 0.698 0.095 0.197
S 0.897 0.179 0.801
S 0.208 0.829 0.722
S 0.140 0.853 0.232
O 0.634 0.074 0.343
O 0.869 0.000 0.828
O 0.189 0.340 0.143
O 0.613 0.327 0.637
O 0.774 0.079 0.624
O 0.847 0.039 0.167
O 0.219 0.998 0.894
O 0.269 0.946 0.403
O 0.841 0.684 0.887
O 0.424 0.692 0.393
O 0.410 0.954 0.699
O 0.173 0.034 0.207
O 0.457 0.631 0.109
O 0.928 0.727 0.233
O 0.495 0.560 0.783
O 0.044 0.736 0.582
O 0.200 0.653 0.748
O 0.172 0.702 0.090
O 0.571 0.395 0.920
O 0.109 0.318 0.812
O 0.838 0.309 0.932
O 0.528 0.954 0.036
O 0.785 0.325 0.238
O 0.533 0.455 0.234
Cr has 6 O at 1.93–2.00 Å; Ga has 5 or 6 O at 1.85–1.99 Å; S has 4 O at 1.42–1.50 Å.
Volume 12.50 Å³/atom. Energy +34.1 meV/atom.
By those neighbours, no two Cr share an anion; no two Ga share an anion; no two S share an anion. All the bonds between cations and anions together form a three-dimensional network.

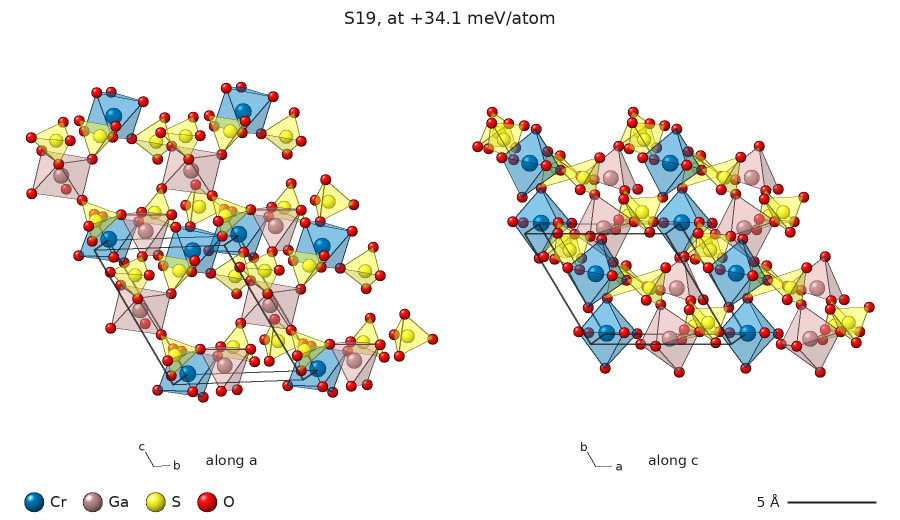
S19, at +34.1 meV/atom, seen along a (left) and along c (right), with its conventional cell outlined. Polyhedra are drawn round Cr, Ga and S.

S20, with 34 atoms in the cell that was calculated:
P1; a 7.847, b 7.884, c 8.730, α 90.9, β 116.5, γ 119.1
Cr 0.020 0.029 0.072
Cr 0.616 0.818 0.457
Ga 0.026 0.531 0.599
Ga 0.610 0.318 0.964
S 0.140 0.198 0.654
S 0.532 0.131 0.260
S 0.838 0.705 0.273
S 0.519 0.915 0.769
S 0.101 0.384 0.159
S 0.826 0.637 0.774
O 0.351 0.163 0.224
O 0.183 0.406 0.645
O 0.979 0.826 0.202
O 0.304 0.789 0.766
O 0.740 0.292 0.420
O 0.905 0.071 0.623
O 0.989 0.682 0.436
O 0.690 0.893 0.914
O 0.005 0.840 0.901
O 0.329 0.553 0.288
O 0.027 0.212 0.234
O 0.931 0.528 0.761
O 0.181 0.121 0.536
O 0.565 0.130 0.107
O 0.706 0.650 0.593
O 0.946 0.455 0.105
O 0.663 0.517 0.828
O 0.088 0.288 0.002
O 0.588 0.128 0.800
O 0.741 0.805 0.312
O 0.472 0.934 0.292
O 0.295 0.225 0.843
O 0.482 0.842 0.595
O 0.648 0.505 0.142
Cr has 6 O at 1.95–2.03 Å; Ga has 5 or 6 O at 1.84–1.98 Å; S has 4 O at 1.41–1.51 Å.
Volume 11.86 Å³/atom. Energy +34.1 meV/atom.
By those neighbours, no two Cr share an anion; no two Ga share an anion; no two S share an anion. All the bonds between cations and anions together form a three-dimensional network.

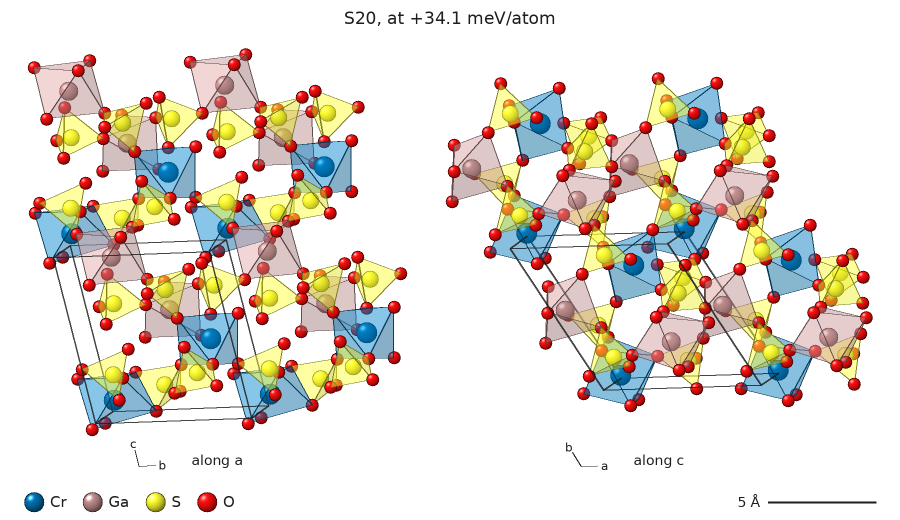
S20, at +34.1 meV/atom, seen along a (left) and along c (right), with its conventional cell outlined. Polyhedra are drawn round Cr, Ga and S.

S21, with 34 atoms in the cell that was calculated:
P1; a 7.856, b 7.883, c 8.707, α 90.7, β 116.5, γ 119.2
Cr 0.021 0.031 0.073
Cr 0.616 0.322 0.968
Ga 0.028 0.531 0.601
Ga 0.620 0.822 0.460
S 0.140 0.198 0.657
S 0.533 0.130 0.263
S 0.837 0.706 0.274
S 0.520 0.916 0.768
S 0.106 0.388 0.163
S 0.824 0.639 0.773
O 0.352 0.162 0.226
O 0.183 0.406 0.646
O 0.977 0.826 0.202
O 0.306 0.789 0.767
O 0.741 0.291 0.423
O 0.905 0.072 0.626
O 0.988 0.684 0.439
O 0.693 0.896 0.914
O 0.004 0.843 0.900
O 0.334 0.556 0.292
O 0.031 0.214 0.237
O 0.929 0.530 0.761
O 0.179 0.120 0.538
O 0.566 0.129 0.109
O 0.703 0.652 0.592
O 0.952 0.458 0.111
O 0.662 0.519 0.828
O 0.092 0.292 0.006
O 0.587 0.128 0.797
O 0.740 0.805 0.313
O 0.472 0.932 0.295
O 0.294 0.224 0.846
O 0.483 0.841 0.594
O 0.646 0.506 0.144
Cr has 6 O at 1.95–2.03 Å; Ga has 5 or 6 O at 1.84–2.00 Å; S has 4 O at 1.41–1.51 Å.
Volume 11.84 Å³/atom. Energy +35.1 meV/atom.

S22, with 34 atoms in the cell that was calculated:
P1; a 7.864, b 7.873, c 8.738, α 116.8, β 90.5, γ 119.1
Cr 0.350 0.646 0.967
Cr 0.841 0.640 0.455
Ga 0.053 0.049 0.070
Ga 0.573 0.070 0.598
S 0.515 0.458 0.653
S 0.729 0.129 0.258
S 0.435 0.567 0.273
S 0.246 0.854 0.766
S 0.059 0.780 0.160
S 0.946 0.137 0.774
O 0.871 0.057 0.215
O 0.460 0.238 0.640
O 0.223 0.375 0.204
O 0.458 0.978 0.765
O 0.689 0.130 0.421
O 0.719 0.552 0.621
O 0.448 0.754 0.435
O 0.217 0.021 0.909
O 0.896 0.064 0.905
O 0.958 0.743 0.290
O 0.210 0.026 0.233
O 0.827 0.233 0.763
O 0.358 0.420 0.537
O 0.540 0.978 0.109
O 0.882 0.941 0.595
O 0.493 0.632 0.139
O 0.161 0.309 0.825
O 0.917 0.717 0.002
O 0.158 0.653 0.109
O 0.570 0.506 0.311
O 0.822 0.359 0.290
O 0.209 0.674 0.799
O 0.112 0.753 0.591
O 0.550 0.619 0.843
Cr has 6 O at 1.95–1.99 Å; Ga has 5 or 6 O at 1.84–2.05 Å; S has 4 O at 1.41–1.51 Å.
Volume 11.87 Å³/atom. Energy +37.1 meV/atom.

S23, with 34 atoms in the cell that was calculated:
P1; a 7.860, b 7.958, c 8.732, α 91.2, β 115.8, γ 119.3
Cr 0.999 0.020 0.026
Cr 0.998 0.524 0.538
Ga 0.612 0.344 0.920
Ga 0.561 0.810 0.391
S 0.817 0.213 0.740
S 0.081 0.705 0.218
S 0.226 0.924 0.844
S 0.510 0.423 0.231
S 0.949 0.140 0.344
S 0.519 0.643 0.718
O 0.110 0.793 0.663
O 0.331 0.210 0.182
O 0.001 0.208 0.884
O 0.103 0.667 0.385
O 0.697 0.482 0.412
O 0.042 0.872 0.882
O 0.174 0.205 0.474
O 0.291 0.555 0.687
O 0.992 0.832 0.173
O 0.696 0.053 0.576
O 0.871 0.266 0.376
O 0.670 0.837 0.856
O 0.917 0.411 0.711
O 0.521 0.662 0.552
O 0.311 0.816 0.242
O 0.781 0.928 0.332
O 0.916 0.133 0.162
O 0.596 0.508 0.775
O 0.938 0.513 0.074
O 0.422 0.549 0.228
O 0.597 0.459 0.108
O 0.405 0.912 0.975
O 0.312 0.134 0.828
O 0.650 0.183 0.790
Cr has 6 O at 1.94–1.99 Å; Ga has 5 O at 1.83–1.96 Å; S has 4 O at 1.42–1.51 Å.
Volume 12.03 Å³/atom. Energy +37.8 meV/atom.

S24, with 34 atoms in the cell that was calculated:
P1; a 8.036, b 8.169, c 8.653, α 62.3, β 89.9, γ 61.5
Cr 0.483 0.015 0.481
Cr 0.972 0.024 0.977
Ga 0.692 0.601 0.109
Ga 0.264 0.447 0.865
S 0.358 0.510 0.196
S 0.605 0.523 0.775
S 0.865 0.841 0.767
S 0.779 0.832 0.273
S 0.311 0.082 0.812
S 0.102 0.187 0.202
O 0.722 0.683 0.275
O 0.352 0.253 0.783
O 0.555 0.468 0.250
O 0.955 0.349 0.239
O 0.010 0.679 0.726
O 0.402 0.576 0.725
O 0.171 0.288 0.049
O 0.813 0.731 0.927
O 0.650 0.508 0.946
O 0.607 0.004 0.291
O 0.444 0.880 0.985
O 0.338 0.507 0.029
O 0.623 0.694 0.626
O 0.337 0.047 0.662
O 0.958 0.717 0.407
O 0.338 0.340 0.343
O 0.694 0.008 0.606
O 0.268 0.017 0.367
O 0.743 0.314 0.793
O 0.958 0.942 0.800
O 0.110 0.156 0.824
O 0.782 0.962 0.083
O 0.011 0.090 0.158
O 0.203 0.724 0.159
Cr has 6 O at 1.93–2.00 Å; Ga has 5 or 6 O at 1.85–1.99 Å; S has 4 O at 1.41–1.50 Å.
Volume 12.47 Å³/atom. Energy +38.0 meV/atom.

S25, with 34 atoms in the cell that was calculated:
P1; a 8.036, b 8.166, c 8.621, α 117.6, β 90.0, γ 118.4
Cr 0.987 0.004 0.997
Cr 0.196 0.416 0.619
Ga 0.475 0.995 0.493
Ga 0.769 0.572 0.379
S 0.812 0.937 0.326
S 0.372 0.180 0.286
S 0.110 0.497 0.287
S 0.284 0.182 0.787
S 0.609 0.835 0.717
S 0.862 0.510 0.712
O 0.056 0.548 0.768
O 0.229 0.333 0.789
O 0.461 0.679 0.759
O 0.907 0.444 0.239
O 0.514 0.338 0.241
O 0.521 0.935 0.672
O 0.836 0.973 0.176
O 0.197 0.015 0.130
O 0.127 0.325 0.139
O 0.113 0.014 0.808
O 0.777 0.006 0.880
O 0.843 0.680 0.859
O 0.283 0.049 0.595
O 0.674 0.729 0.564
O 0.848 0.518 0.546
O 0.946 0.137 0.499
O 0.328 0.295 0.451
O 0.157 0.514 0.460
O 0.851 0.764 0.295
O 0.464 0.296 0.919
O 0.704 0.296 0.671
O 0.247 0.705 0.304
O 0.611 0.864 0.340
O 0.465 0.077 0.316
Cr has 6 O at 1.93–2.00 Å; Ga has 5 or 6 O at 1.85–2.00 Å; S has 4 O at 1.41–1.50 Å.
Volume 12.45 Å³/atom. Energy +38.1 meV/atom.

S26, with 34 atoms in the cell that was calculated:
P1; a 8.050, b 8.170, c 8.621, α 62.2, β 90.0, γ 61.5
Cr 0.973 0.026 0.977
Cr 0.692 0.605 0.106
Ga 0.485 0.017 0.479
Ga 0.265 0.448 0.866
S 0.359 0.510 0.199
S 0.605 0.525 0.775
S 0.866 0.841 0.769
S 0.780 0.836 0.274
S 0.310 0.085 0.810
S 0.106 0.185 0.206
O 0.721 0.688 0.275
O 0.352 0.255 0.782
O 0.553 0.470 0.255
O 0.959 0.344 0.245
O 0.010 0.680 0.727
O 0.403 0.577 0.726
O 0.173 0.288 0.052
O 0.819 0.729 0.933
O 0.653 0.505 0.948
O 0.609 0.008 0.293
O 0.440 0.882 0.985
O 0.341 0.506 0.031
O 0.622 0.698 0.627
O 0.338 0.049 0.660
O 0.959 0.720 0.408
O 0.340 0.338 0.346
O 0.692 0.007 0.611
O 0.273 0.015 0.371
O 0.743 0.317 0.791
O 0.958 0.945 0.799
O 0.108 0.161 0.820
O 0.783 0.967 0.083
O 0.017 0.087 0.161
O 0.201 0.723 0.160
Cr has 6 O at 1.93–2.00 Å; Ga has 5 or 6 O at 1.85–2.00 Å; S has 4 O at 1.41–1.50 Å.
Volume 12.43 Å³/atom. Energy +39.4 meV/atom.

S27, with 34 atoms in the cell that was calculated:
P-1; a 8.103, b 8.213, c 8.837, α 63.8, β 63.4, γ 61.2
Cr 1a 0.000 0.000 0.000
Cr 1h 0.500 0.500 0.500
Ga 2i 0.702 0.703 0.913
S 2i 0.679 0.127 0.792
S 2i 0.104 0.377 0.804
S 2i 0.622 0.298 0.206
O 2i 0.271 0.425 0.663
O 2i 0.825 0.159 0.165
O 2i 0.797 0.111 0.887
O 2i 0.308 0.714 0.372
O 2i 0.564 0.309 0.384
O 2i 0.105 0.199 0.800
O 2i 0.474 0.169 0.903
O 2i 0.513 0.772 0.797
O 2i 0.252 0.055 0.249
O 2i 0.080 0.461 0.228
O 2i 0.889 0.659 0.022
O 2i 0.390 0.512 0.921
Cr has 6 O at 1.94–2.00 Å; Ga has 6 O at 1.92–1.96 Å; S has 4 O at 1.45–1.48 Å.
Volume 12.98 Å³/atom. Energy +39.4 meV/atom.

S28, with 34 atoms in the cell that was calculated:
P1; a 7.951, b 8.094, c 8.631, α 91.2, β 116.9, γ 119.3
Cr 0.018 0.006 0.015
Cr 0.620 0.325 0.918
Ga 0.025 0.509 0.529
Ga 0.600 0.805 0.399
S 0.102 0.198 0.722
S 0.810 0.616 0.709
S 0.527 0.898 0.737
S 0.823 0.705 0.221
S 0.116 0.415 0.223
S 0.509 0.131 0.306
O 0.468 0.931 0.256
O 0.713 0.797 0.242
O 0.326 0.546 0.225
O 0.605 0.105 0.805
O 0.651 0.488 0.764
O 0.942 0.443 0.089
O 0.043 0.181 0.862
O 0.991 0.811 0.851
O 0.685 0.859 0.878
O 0.984 0.832 0.169
O 0.042 0.207 0.176
O 0.347 0.139 0.135
O 0.950 0.679 0.393
O 0.161 0.474 0.406
O 0.489 0.170 0.455
O 0.909 0.043 0.549
O 0.677 0.637 0.536
O 0.522 0.867 0.568
O 0.291 0.174 0.777
O 0.637 0.510 0.076
O 0.740 0.278 0.337
O 0.301 0.764 0.707
O 0.168 0.394 0.699
O 0.915 0.520 0.686
Cr has 5 or 6 O at 1.90–1.98 Å; Ga has 6 O at 1.90–1.97 Å; S has 4 O at 1.42–1.50 Å.
Volume 12.06 Å³/atom. Energy +39.4 meV/atom.

S29, with 34 atoms in the cell that was calculated:
P-1; a 8.141, b 8.266, c 8.771, α 62.6, β 63.5, γ 61.4
Cr 1a 0.000 0.000 0.000
Cr 1h 0.500 0.500 0.500
Ga 2i 0.708 0.704 0.906
S 2i 0.673 0.129 0.798
S 2i 0.101 0.387 0.796
S 2i 0.632 0.291 0.202
O 2i 0.281 0.401 0.654
O 2i 0.822 0.134 0.181
O 2i 0.789 0.092 0.904
O 2i 0.307 0.706 0.366
O 2i 0.582 0.319 0.372
O 2i 0.060 0.229 0.802
O 2i 0.468 0.179 0.906
O 2i 0.518 0.766 0.789
O 2i 0.269 0.043 0.252
O 2i 0.060 0.428 0.250
O 2i 0.888 0.657 0.027
O 2i 0.353 0.533 0.948
Cr has 6 O at 1.92–2.00 Å; Ga has 6 O at 1.92–1.98 Å; S has 4 O at 1.45–1.48 Å.
Volume 12.95 Å³/atom. Energy +39.6 meV/atom.

S30, with 34 atoms in the cell that was calculated:
P1; a 8.156, b 8.281, c 8.747, α 62.4, β 63.4, γ 61.3
Cr 0.292 0.296 0.093
Cr 0.501 0.499 0.499
Ga 0.709 0.702 0.903
Ga 0.000 0.999 0.000
S 0.676 0.126 0.796
S 0.326 0.868 0.202
S 0.103 0.385 0.795
S 0.637 0.288 0.200
S 0.896 0.614 0.206
S 0.365 0.711 0.798
O 0.285 0.394 0.653
O 0.826 0.130 0.180
O 0.795 0.086 0.901
O 0.306 0.702 0.366
O 0.591 0.321 0.367
O 0.057 0.230 0.805
O 0.939 0.772 0.195
O 0.410 0.677 0.632
O 0.209 0.907 0.095
O 0.696 0.292 0.632
O 0.713 0.606 0.348
O 0.178 0.871 0.816
O 0.473 0.176 0.907
O 0.520 0.763 0.785
O 0.269 0.038 0.252
O 0.053 0.428 0.256
O 0.885 0.654 0.029
O 0.345 0.538 0.954
O 0.530 0.817 0.092
O 0.484 0.233 0.213
O 0.654 0.462 0.044
O 0.114 0.342 0.973
O 0.946 0.573 0.747
O 0.731 0.956 0.746
Cr has 6 O at 1.94–2.00 Å; Ga has 6 O at 1.90–1.98 Å; S has 4 O at 1.45–1.48 Å.
Volume 12.92 Å³/atom. Energy +39.7 meV/atom.

S31, with 34 atoms in the cell that was calculated:
P1; a 7.782, b 7.986, c 8.814, α 92.3, β 114.7, γ 118.7
Cr 0.010 0.981 0.003
Cr 0.016 0.489 0.500
Ga 0.557 0.252 0.897
Ga 0.386 0.665 0.108
S 0.072 0.871 0.696
S 0.789 0.081 0.188
S 0.498 0.600 0.792
S 0.181 0.797 0.293
S 0.519 0.368 0.221
S 0.932 0.303 0.819
O 0.322 0.536 0.609
O 0.000 0.788 0.132
O 0.865 0.828 0.556
O 0.876 0.216 0.354
O 0.069 0.596 0.318
O 0.679 0.810 0.842
O 0.341 0.157 0.168
O 0.928 0.340 0.660
O 0.975 0.136 0.154
O 0.150 0.743 0.662
O 0.706 0.427 0.395
O 0.023 0.178 0.869
O 0.070 0.847 0.862
O 0.701 0.201 0.793
O 0.692 0.874 0.198
O 0.427 0.490 0.229
O 0.600 0.409 0.094
O 0.066 0.493 0.964
O 0.604 0.082 0.042
O 0.284 0.960 0.440
O 0.357 0.814 0.252
O 0.393 0.575 0.902
O 0.592 0.475 0.807
O 0.257 0.084 0.738
Cr has 6 O at 1.93–2.01 Å; Ga has 5 O at 1.82–1.96 Å; S has 4 O at 1.41–1.50 Å.
Volume 12.22 Å³/atom. Energy +39.8 meV/atom.

S32, with 34 atoms in the cell that was calculated:
P1; a 7.957, b 8.088, c 8.639, α 91.0, β 117.1, γ 119.3
Cr 0.384 0.179 0.565
Cr 0.979 0.995 0.953
Ga 0.378 0.677 0.054
Ga 0.959 0.474 0.435
S 0.474 0.085 0.255
S 0.864 0.798 0.342
S 0.180 0.375 0.255
S 0.460 0.865 0.758
S 0.167 0.286 0.745
S 0.890 0.569 0.775
O 0.884 0.537 0.607
O 0.268 0.710 0.584
O 0.034 0.305 0.571
O 0.966 0.776 0.842
O 0.006 0.157 0.798
O 0.650 0.842 0.815
O 0.070 0.467 0.276
O 0.685 0.215 0.259
O 0.845 0.838 0.491
O 0.996 0.181 0.110
O 0.822 0.598 0.293
O 0.302 0.115 0.121
O 0.272 0.188 0.722
O 0.664 0.435 0.746
O 0.525 0.061 0.733
O 0.399 0.848 0.897
O 0.048 0.532 0.918
O 0.347 0.480 0.886
O 0.093 0.945 0.371
O 0.306 0.349 0.428
O 0.519 0.144 0.438
O 0.398 0.876 0.209
O 0.343 0.504 0.206
O 0.700 0.804 0.170
Cr has 5 or 6 O at 1.90–1.98 Å; Ga has 6 O at 1.90–1.98 Å; S has 4 O at 1.42–1.50 Å.
Volume 12.06 Å³/atom. Energy +39.9 meV/atom.

S33, with 34 atoms in the cell that was calculated:
P1; a 7.957, b 8.104, c 8.627, α 91.2, β 117.1, γ 119.4
Cr 0.618 0.322 0.916
Cr 0.601 0.803 0.401
Ga 0.019 0.006 0.017
Ga 0.024 0.507 0.530
S 0.101 0.198 0.723
S 0.813 0.614 0.711
S 0.527 0.896 0.737
S 0.822 0.703 0.220
S 0.112 0.410 0.222
S 0.507 0.129 0.306
O 0.468 0.931 0.254
O 0.712 0.794 0.241
O 0.321 0.541 0.224
O 0.604 0.102 0.804
O 0.651 0.486 0.764
O 0.938 0.439 0.089
O 0.041 0.178 0.863
O 0.992 0.809 0.853
O 0.687 0.858 0.877
O 0.983 0.831 0.168
O 0.036 0.201 0.173
O 0.342 0.136 0.135
O 0.952 0.679 0.392
O 0.157 0.467 0.406
O 0.487 0.166 0.456
O 0.906 0.046 0.548
O 0.682 0.634 0.537
O 0.516 0.862 0.565
O 0.288 0.171 0.776
O 0.637 0.508 0.074
O 0.735 0.280 0.336
O 0.302 0.762 0.709
O 0.171 0.395 0.703
O 0.918 0.517 0.689
Cr has 5 or 6 O at 1.90–1.98 Å; Ga has 6 O at 1.91–1.98 Å; S has 4 O at 1.42–1.50 Å.
Volume 12.05 Å³/atom. Energy +40.1 meV/atom.

S34, with 34 atoms in the cell that was calculated:
P-1; a 8.176, b 8.293, c 8.721, α 62.4, β 63.3, γ 61.3
Cr 2i 0.209 0.202 0.905
Ga 1e 0.500 0.500 0.000
Ga 1b 0.000 0.000 0.500
S 2i 0.176 0.631 0.796
S 2i 0.607 0.883 0.794
S 2i 0.136 0.790 0.202
O 2i 0.791 0.892 0.653
O 2i 0.325 0.632 0.182
O 2i 0.295 0.596 0.898
O 2i 0.809 0.201 0.368
O 2i 0.091 0.823 0.369
O 2i 0.567 0.724 0.804
O 2i 0.974 0.677 0.909
O 2i 0.017 0.265 0.785
O 2i 0.766 0.539 0.255
O 2i 0.550 0.932 0.256
O 2i 0.385 0.156 0.027
O 2i 0.847 0.037 0.954
Cr has 6 O at 1.93–2.01 Å; Ga has 6 O at 1.90–1.97 Å; S has 4 O at 1.45–1.48 Å.
Volume 12.93 Å³/atom. Energy +40.8 meV/atom.

S35, with 34 atoms in the cell that was calculated:
P1; a 8.127, b 8.229, c 8.791, α 63.6, β 63.5, γ 61.2
Cr 0.204 0.202 0.913
Cr 0.501 0.499 0.999
Ga 0.796 0.796 0.089
Ga 0.000 0.999 0.501
S 0.179 0.630 0.792
S 0.822 0.371 0.208
S 0.608 0.875 0.800
S 0.125 0.795 0.206
S 0.396 0.120 0.199
S 0.875 0.203 0.794
O 0.778 0.916 0.659
O 0.325 0.653 0.170
O 0.296 0.613 0.888
O 0.812 0.209 0.371
O 0.069 0.812 0.383
O 0.604 0.699 0.799
O 0.402 0.295 0.199
O 0.931 0.187 0.617
O 0.704 0.389 0.113
O 0.190 0.792 0.629
O 0.225 0.080 0.339
O 0.674 0.344 0.831
O 0.975 0.671 0.904
O 0.012 0.271 0.793
O 0.755 0.551 0.252
O 0.575 0.953 0.234
O 0.390 0.156 0.022
O 0.882 0.015 0.926
O 0.026 0.331 0.095
O 0.986 0.729 0.206
O 0.120 0.983 0.073
O 0.613 0.840 0.976
O 0.429 0.041 0.763
O 0.248 0.450 0.749
Cr has 6 O at 1.93–2.00 Å; Ga has 6 O at 1.93–1.97 Å; S has 4 O at 1.45–1.48 Å.
Volume 12.96 Å³/atom. Energy +40.9 meV/atom.

S36, with 34 atoms in the cell that was calculated:
P-1; a 4.910, b 4.934, c 18.816, α 89.3, β 84.0, γ 63.7
Cr 1a 0.000 0.000 0.000
Cr 1f 0.500 0.000 0.500
Ga 2i 0.598 0.289 0.753
S 2i 0.255 0.913 0.736
S 2i 0.611 0.651 0.080
S 2i 0.204 0.646 0.416
O 2i 0.749 0.794 0.030
O 2i 0.793 0.320 0.077
O 2i 0.300 0.729 0.063
O 2i 0.259 0.343 0.439
O 2i 0.443 0.719 0.439
O 2i 0.902 0.880 0.444
O 2i 0.022 0.902 0.213
O 2i 0.523 0.309 0.219
O 2i 0.595 0.761 0.153
O 2i 0.816 0.233 0.319
O 2i 0.604 0.889 0.292
O 2i 0.218 0.642 0.338
Cr has 6 O at 1.95–2.01 Å; Ga has 5 O at 1.86–1.98 Å; S has 4 O at 1.42–1.49 Å.
Volume 11.94 Å³/atom. Energy +43.5 meV/atom.

S37, with 34 atoms in the cell that was calculated:
P1; a 7.875, b 8.041, c 8.721, α 116.8, β 90.1, γ 119.0
Cr 0.199 0.425 0.604
Cr 0.987 0.997 0.986
Ga 0.683 0.381 0.068
Ga 0.479 0.992 0.466
S 0.788 0.183 0.271
S 0.365 0.485 0.272
S 0.105 0.816 0.194
S 0.305 0.911 0.793
S 0.594 0.488 0.787
S 0.864 0.161 0.751
O 0.723 0.034 0.573
O 0.360 0.905 0.633
O 0.569 0.305 0.619
O 0.844 0.007 0.805
O 0.805 0.672 0.849
O 0.163 0.982 0.827
O 0.223 0.940 0.385
O 0.589 0.087 0.302
O 0.429 0.700 0.296
O 0.172 0.687 0.075
O 0.172 0.321 0.130
O 0.791 0.003 0.120
O 0.461 0.557 0.758
O 0.071 0.278 0.735
O 0.200 0.682 0.759
O 0.484 0.057 0.947
O 0.820 0.319 0.879
O 0.537 0.419 0.919
O 0.343 0.490 0.441
O 0.131 0.995 0.163
O 0.946 0.288 0.433
O 0.823 0.355 0.231
O 0.889 0.690 0.190
O 0.518 0.431 0.228
Cr has 5 or 6 O at 1.89–1.99 Å; Ga has 6 O at 1.91–1.99 Å; S has 4 O at 1.41–1.50 Å.
Volume 12.18 Å³/atom. Energy +43.9 meV/atom.

S38, with 34 atoms in the cell that was calculated:
P1; a 7.868, b 8.054, c 8.721, α 63.0, β 90.0, γ 61.1
Cr 0.317 0.380 0.932
Cr 0.802 0.422 0.397
Ga 0.012 0.998 0.013
Ga 0.522 0.992 0.534
S 0.212 0.180 0.729
S 0.636 0.486 0.728
S 0.894 0.822 0.805
S 0.700 0.907 0.209
S 0.403 0.489 0.214
S 0.135 0.160 0.246
O 0.279 0.032 0.423
O 0.645 0.904 0.369
O 0.423 0.307 0.380
O 0.153 0.007 0.192
O 0.193 0.674 0.149
O 0.842 0.977 0.173
O 0.774 0.947 0.613
O 0.411 0.084 0.699
O 0.572 0.701 0.705
O 0.825 0.694 0.924
O 0.828 0.322 0.871
O 0.212 0.002 0.885
O 0.538 0.554 0.245
O 0.929 0.276 0.265
O 0.803 0.678 0.244
O 0.520 0.053 0.054
O 0.175 0.321 0.116
O 0.461 0.420 0.081
O 0.659 0.494 0.558
O 0.870 0.999 0.835
O 0.056 0.275 0.570
O 0.174 0.357 0.762
O 0.109 0.694 0.808
O 0.482 0.434 0.769
Cr has 5 or 6 O at 1.89–2.00 Å; Ga has 6 O at 1.91–1.97 Å; S has 4 O at 1.41–1.50 Å.
Volume 12.17 Å³/atom. Energy +44.3 meV/atom.

S39, with 17 atoms in the cell that was calculated:
P1; a 4.901, b 4.958, c 9.772, α 90.9, β 103.7, γ 116.0
Cr 0.595 0.295 0.897
Ga 0.596 0.806 0.401
S 0.854 0.896 0.741
S 0.208 0.141 0.340
S 0.333 0.697 0.053
O 0.018 0.904 0.418
O 0.992 0.561 0.038
O 0.056 0.102 0.194
O 0.518 0.136 0.368
O 0.795 0.050 0.851
O 0.447 0.018 0.035
O 0.491 0.673 0.197
O 0.737 0.571 0.754
O 0.397 0.537 0.948
O 0.193 0.031 0.752
O 0.688 0.930 0.602
O 0.282 0.436 0.420
Cr has 6 O at 1.96–2.00 Å; Ga has 5 O at 1.85–1.96 Å; S has 4 O at 1.41–1.50 Å.
Volume 12.09 Å³/atom. Energy +44.5 meV/atom.

S40, with 34 atoms in the cell that was calculated:
P1; a 7.930, b 7.950, c 8.901, α 89.1, β 63.6, γ 60.4
Cr 0.260 0.368 0.109
Cr 0.644 0.170 0.535
Ga 0.009 0.990 0.942
Ga 0.640 0.662 0.029
S 0.474 0.953 0.819
S 0.820 0.298 0.746
S 0.155 0.544 0.823
S 0.550 0.067 0.220
S 0.123 0.806 0.234
S 0.811 0.386 0.243
O 0.952 0.202 0.105
O 0.679 0.115 0.063
O 0.016 0.853 0.127
O 0.948 0.466 0.234
O 0.201 0.598 0.248
O 0.314 0.201 0.266
O 0.075 0.751 0.807
O 0.328 0.883 0.834
O 0.998 0.129 0.770
O 0.969 0.513 0.901
O 0.647 0.451 0.919
O 0.573 0.978 0.644
O 0.653 0.801 0.847
O 0.698 0.220 0.716
O 0.257 0.507 0.933
O 0.914 0.376 0.612
O 0.346 0.143 0.947
O 0.324 0.402 0.652
O 0.627 0.857 0.178
O 0.314 0.830 0.158
O 0.624 0.537 0.222
O 0.962 0.942 0.408
O 0.575 0.108 0.364
O 0.720 0.352 0.414
Cr has 5 or 6 O at 1.91–2.00 Å; Ga has 6 O at 1.88–1.99 Å; S has 4 O at 1.41–1.50 Å.
Volume 12.40 Å³/atom. Energy +44.7 meV/atom.

S41, with 34 atoms in the cell that was calculated:
P1; a 7.871, b 8.026, c 8.724, α 63.2, β 89.9, γ 61.1
Cr 0.800 0.425 0.398
Cr 0.518 0.994 0.533
Ga 0.315 0.383 0.934
Ga 0.011 0.996 0.017
S 0.210 0.183 0.732
S 0.634 0.482 0.731
S 0.893 0.816 0.810
S 0.697 0.909 0.209
S 0.405 0.490 0.215
S 0.132 0.162 0.249
O 0.272 0.031 0.427
O 0.643 0.900 0.371
O 0.430 0.306 0.383
O 0.151 0.010 0.191
O 0.194 0.672 0.154
O 0.838 0.981 0.176
O 0.776 0.944 0.618
O 0.408 0.086 0.702
O 0.570 0.699 0.704
O 0.826 0.683 0.925
O 0.826 0.320 0.873
O 0.206 0.003 0.883
O 0.537 0.559 0.244
O 0.925 0.280 0.264
O 0.801 0.681 0.241
O 0.517 0.056 0.056
O 0.179 0.319 0.123
O 0.461 0.421 0.083
O 0.657 0.484 0.562
O 0.866 0.990 0.846
O 0.053 0.286 0.571
O 0.174 0.354 0.772
O 0.110 0.691 0.813
O 0.480 0.430 0.775
Cr has 5 or 6 O at 1.89–1.97 Å; Ga has 6 O at 1.90–2.00 Å; S has 4 O at 1.41–1.50 Å.
Volume 12.17 Å³/atom. Energy +44.7 meV/atom.
